# The electronic properties of each polymorph of Ga2Ir3Pb3O12

The nominal charges in Ga2Ir3Pb3O12 are Ga +3, Ir +4, Pb +2 and O -2. A search with a learned interatomic potential found its low states, of which a few were chosen to stand for the rest. The states were relaxed in DFT (VASP 6.6.1, r²SCAN+rVV10, PAW, a cutoff of 600 eV, no spin-orbit coupling and no U), keeping their symmetry. They were picked by the potential's energies, as the lowest states of the close polymorphs and of some unlike ones, with samples of the orderings, so some low states are left out. The relaxations used a coarser k-mesh than the final energies and bands. Spins started parallel, so other magnetic orders weren't tried here. A structure is given by its space group, its conventional cell in Å and degrees, and one atom of each site, with its Wyckoff position and fractional coordinates. Wave vectors and meshes refer to the primitive cell that was calculated, which isn't always the one printed. An atom's neighbours are those within 1.2 times the distance of its nearest, with each distance scaled by the two atoms' covalent radii, and any within the sum of those radii.

The states, with their space group (at a looser tolerance than in the listed structures), their energy in meV per atom above the lowest in DFT and in the learned potential, their volume in Å³/atom, and their r²SCAN+rVV10 gap in eV:
F1-1 (one ordering of polymorph F1), P1: 0.0, 0.0, 12.20, metal, spin-polarised
F1-5 (an ordering of polymorph F1), P1: +7.1, +5.9, 12.20, metal
S4 (an ordered state), C2/m: +12.1, +5.7, 12.33, metal, spin-polarised
F2-1 (one ordering of polymorph F2), P1: +12.4, +12.8, 12.40, metal, spin-polarised
F2-2 (an ordering of polymorph F2), P1: +15.6, +13.4, 12.42, metal
F3-1 (one ordering of polymorph F3), Cm: +19.3, +14.4, 12.67, metal, spin-polarised
S10 (an ordered state), P1: +20.5, +14.4, 12.72, metal, spin-polarised
S77 (an ordered state), P1: +22.5, +24.4, 12.66, metal, spin-polarised
F3-2 (an ordering of polymorph F3), P1: +23.4, +17.6, 12.67, metal, spin-polarised
S23 (an ordered state), P-1: +25.3, +18.5, 14.04, 0.21, spin-polarised
S58 (an ordered state), P-1: +28.2, +22.7, 13.89, 0.15, spin-polarised
S48 (an ordered state), P1: +29.6, +22.1, 13.95, 0.16, not fully relaxed, spin-polarised
S67 (an ordered state of polymorph S23), P1: +32.1, +23.2, 14.01, 0.11, spin-polarised
S174 (an ordered state of polymorph S48), P1: +32.3, +27.4, 13.86, 0.05, spin-polarised
S349 (an ordered state of polymorph S58), P1: +32.8, +31.1, 13.91, 0.22, spin-polarised
F1-SQS (a special quasirandom structure of polymorph F1), P1: +163.8, +149.5, 12.17, metal, spin-polarised
DFT failed for 1 more state: 1 ran out of time.

The polymorphs in DFT, with the static energy of the lowest state calculated for each, in meV per atom above the lowest of all and then against the competing mixture:
F1: 0.0, +113.4
S4: +12.1, +125.5
F2: +12.4, +125.7
F3: +19.3, +132.7
S10: +20.5, +133.9
S77: +22.5, +135.8
S23: +25.3, +138.6
S58: +28.2, +141.6
S48: +29.6, +143.0
Of the potential's leading polymorphs, S11 has no DFT result.
In static DFT Ga2Ir3Pb3O12 lies 113.4 meV/atom above PbO, Ga2O3, Ir4Pb4O13 and Ir, which are DFT's lowest mixture of the solids that the potential put in a mixture at any temperature. With the potential's free energies shifted by DFT, the lowest polymorph with DFT and its free energy above the products in meV per atom are F1 at +112.6 at 100 K, F1 at +113.2 at 300 K, F1 at +113.6 at 450 K, F1 at +114.1 at 600 K and F1 at +115.2 at 900 K. On that basis, at 100 and 300 K Ga2Ir3Pb3O12 is unstable, and would split into Ga2O3, Ir, Ir4Pb4O13 and PbO; at 450, 600 and 900 K it is unstable, and would split into Ga2O3, Ga8Pb9O21, Ir and Ir4Pb4O13.

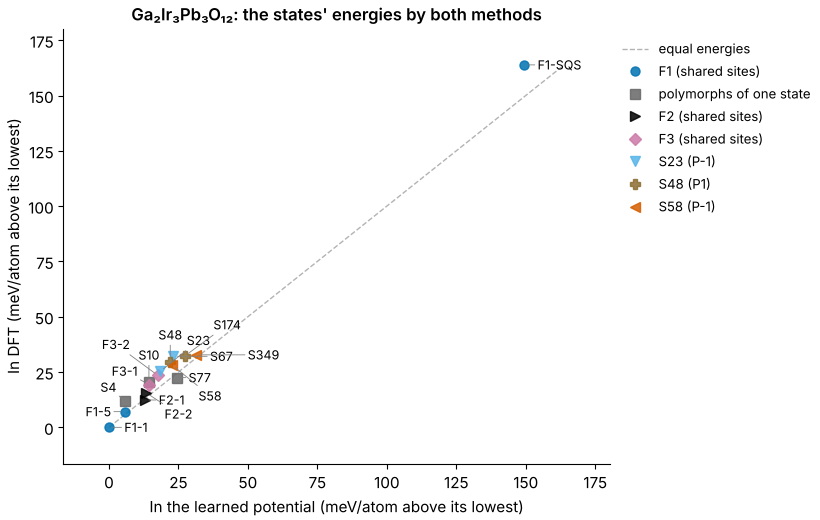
The static energies of the 16 states calculated in r²SCAN+rVV10 against the learned potential's, by polymorph. Both put F1-1 lowest. After a common shift the two differ by 4.0 meV/atom, as a root mean square.

## Each polymorph's properties

Each polymorph has its own properties, averaged over its own orderings and no others. An ordering's share is the potential's, for all the orderings that it stands for, times the Boltzmann factor of what DFT changes in the energy of its cell. Where one ordering's DFT energy is rough, its polymorph keeps the potential's shares, and DFT moves no weight. An error of 1 meV per atom in a large cell is several kT, so DFT's shares can fall on one ordering by chance, and the average under the potential's own shares follows in brackets. The spread is that over the orderings. The polymorphs' properties are for static structures, with no thermal expansion and no shift of the gap by vibrations.

Polymorph S4, which is taken as one ordered structure:
volume: 12.33 Å³/atom
share that is metallic: 1.00
r²SCAN+rVV10 gap: 0.000 eV
net moment: 0.007 μB/atom
density of states at the Fermi level: 0.326 per eV and atom

Polymorph F2 at 100 K: F2-1 100%. That is 1.0 effective orderings, and DFT moved 5.7% of the weight.
volume: 12.40 Å³/atom, spread 0.00 (12.40)
share that is metallic: 1.00
r²SCAN+rVV10 gap: 0.000 eV
net moment: 0.009 μB/atom, spread 0.000 (0.008)
density of states at the Fermi level: 0.273 per eV and atom, spread 0.000 (0.272)

Polymorph F2 at 200 K: F2-1 100%. That is 1.0 effective orderings, and DFT moved 20% of the weight.
volume: 12.40 Å³/atom, spread 0.00 (12.40)
share that is metallic: 1.00
r²SCAN+rVV10 gap: 0.000 eV
net moment: 0.009 μB/atom, spread 0.000 (0.007)
density of states at the Fermi level: 0.273 per eV and atom, spread 0.000 (0.272)

Polymorph F2 at 300 K: F2-1 99%. That is 1.0 effective orderings, and DFT moved 27% of the weight.
volume: 12.40 Å³/atom, spread 0.00 (12.41)
share that is metallic: 1.00
r²SCAN+rVV10 gap: 0.000 eV
net moment: 0.009 μB/atom, spread 0.001 (0.007)
density of states at the Fermi level: 0.273 per eV and atom, spread 0.000 (0.271)

Polymorph F2 at 450 K: F2-1 97%, F2-2 3.5%. That is 1.1 effective orderings, and DFT moved 31% of the weight.
volume: 12.40 Å³/atom, spread 0.00 (12.41)
share that is metallic: 1.00
r²SCAN+rVV10 gap: 0.000 eV
net moment: 0.009 μB/atom, spread 0.001 (0.006)
density of states at the Fermi level: 0.272 per eV and atom, spread 0.001 (0.271)

Polymorph F2 at 600 K: F2-1 92%, F2-2 7.6%. That is 1.2 effective orderings, and DFT moved 31% of the weight.
volume: 12.40 Å³/atom, spread 0.01 (12.41)
share that is metallic: 1.00
r²SCAN+rVV10 gap: 0.000 eV
net moment: 0.008 μB/atom, spread 0.002 (0.006)
density of states at the Fermi level: 0.272 per eV and atom, spread 0.001 (0.271)

Polymorph F2 at 750 K: F2-1 88%, F2-2 12%. That is 1.3 effective orderings, and DFT moved 29% of the weight.
volume: 12.40 Å³/atom, spread 0.01 (12.41)
share that is metallic: 1.00
r²SCAN+rVV10 gap: 0.000 eV
net moment: 0.008 μB/atom, spread 0.002 (0.006)
density of states at the Fermi level: 0.272 per eV and atom, spread 0.002 (0.270)

Polymorph F2 at 900 K: F2-1 84%, F2-2 16%. That is 1.4 effective orderings, and DFT moved 26% of the weight.
volume: 12.40 Å³/atom, spread 0.01 (12.41)
share that is metallic: 1.00
r²SCAN+rVV10 gap: 0.000 eV
net moment: 0.008 μB/atom, spread 0.003 (0.006)
density of states at the Fermi level: 0.272 per eV and atom, spread 0.002 (0.270)

Polymorph F2 at 1050 K: F2-1 81%, F2-2 19%. That is 1.4 effective orderings, and DFT moved 24% of the weight.
volume: 12.40 Å³/atom, spread 0.01 (12.41)
share that is metallic: 1.00
r²SCAN+rVV10 gap: 0.000 eV
net moment: 0.007 μB/atom, spread 0.003 (0.006)
density of states at the Fermi level: 0.272 per eV and atom, spread 0.002 (0.270)

Polymorph F2 at 1200 K: F2-1 78%, F2-2 22%. That is 1.5 effective orderings, and DFT moved 22% of the weight.
volume: 12.40 Å³/atom, spread 0.01 (12.41)
share that is metallic: 1.00
r²SCAN+rVV10 gap: 0.000 eV
net moment: 0.007 μB/atom, spread 0.003 (0.006)
density of states at the Fermi level: 0.271 per eV and atom, spread 0.002 (0.270)

Polymorph F2 at 1500 K: F2-1 73%, F2-2 27%. That is 1.6 effective orderings, and DFT moved 18% of the weight.
volume: 12.40 Å³/atom, spread 0.01 (12.41)
share that is metallic: 1.00
r²SCAN+rVV10 gap: 0.000 eV
net moment: 0.007 μB/atom, spread 0.003 (0.006)
density of states at the Fermi level: 0.271 per eV and atom, spread 0.002 (0.270)

Polymorph F2 at 1800 K: F2-1 70%, F2-2 30%. That is 1.7 effective orderings, and DFT moved 16% of the weight.
volume: 12.41 Å³/atom, spread 0.01 (12.41)
share that is metallic: 1.00
r²SCAN+rVV10 gap: 0.000 eV
net moment: 0.007 μB/atom, spread 0.003 (0.005)
density of states at the Fermi level: 0.271 per eV and atom, spread 0.002 (0.270)

Polymorph F3 at 100 K: F3-1 100%. That is 1.0 effective orderings, and the weights are the potential's.
volume: 12.67 Å³/atom
share that is metallic: 1.00
r²SCAN+rVV10 gap: 0.000 eV
net moment: 0.075 μB/atom
density of states at the Fermi level: 0.222 per eV and atom

Polymorph F3 at 200 K: F3-1 100%. That is 1.0 effective orderings, and DFT moved under 0.05% of the weight.
volume: 12.67 Å³/atom
share that is metallic: 1.00
r²SCAN+rVV10 gap: 0.000 eV
net moment: 0.075 μB/atom, spread 0.000 (0.075)
density of states at the Fermi level: 0.222 per eV and atom

Polymorph F3 at 300 K: F3-1 100%. That is 1.0 effective orderings, and DFT moved 0.3% of the weight.
volume: 12.67 Å³/atom, spread 0.00 (12.67)
share that is metallic: 1.00
r²SCAN+rVV10 gap: 0.000 eV
net moment: 0.075 μB/atom, spread 0.002 (0.075)
density of states at the Fermi level: 0.222 per eV and atom, spread 0.000 (0.223)

Polymorph F3 at 450 K: F3-1 99%, F3-2 1.1%. That is 1.0 effective orderings, and DFT moved 3.0% of the weight.
volume: 12.67 Å³/atom, spread 0.00 (12.67)
share that is metallic: 1.00
r²SCAN+rVV10 gap: 0.000 eV
net moment: 0.074 μB/atom, spread 0.007 (0.072)
density of states at the Fermi level: 0.223 per eV and atom, spread 0.002 (0.223)

Polymorph F3 at 600 K: F3-1 95%, F3-2 5.3%. That is 1.1 effective orderings, and DFT moved 8.3% of the weight.
volume: 12.67 Å³/atom, spread 0.00 (12.67)
share that is metallic: 1.00
r²SCAN+rVV10 gap: 0.000 eV
net moment: 0.071 μB/atom, spread 0.016 (0.065)
density of states at the Fermi level: 0.223 per eV and atom, spread 0.004 (0.225)

Polymorph F3 at 750 K: F3-1 86%, F3-2 14%. That is 1.3 effective orderings, and DFT moved 13% of the weight.
volume: 12.67 Å³/atom, spread 0.00 (12.67)
share that is metallic: 1.00
r²SCAN+rVV10 gap: 0.000 eV
net moment: 0.065 μB/atom, spread 0.025 (0.056)
density of states at the Fermi level: 0.225 per eV and atom, spread 0.007 (0.228)

Polymorph F3 at 900 K: F3-1 76%, F3-2 24%. That is 1.6 effective orderings, and DFT moved 15% of the weight.
volume: 12.67 Å³/atom, spread 0.00 (12.67)
share that is metallic: 1.00
r²SCAN+rVV10 gap: 0.000 eV
net moment: 0.058 μB/atom, spread 0.031 (0.047)
density of states at the Fermi level: 0.227 per eV and atom, spread 0.008 (0.230)

Polymorph F3 at 1050 K: F3-1 65%, F3-2 35%. That is 1.8 effective orderings, and DFT moved 14% of the weight.
volume: 12.67 Å³/atom, spread 0.00 (12.67)
share that is metallic: 1.00
r²SCAN+rVV10 gap: 0.000 eV
net moment: 0.050 μB/atom, spread 0.034 (0.040)
density of states at the Fermi level: 0.229 per eV and atom, spread 0.009 (0.232)

Polymorph F3 at 1200 K: F3-1 55%, F3-2 45%. That is 2.0 effective orderings, and DFT moved 13% of the weight.
volume: 12.67 Å³/atom, spread 0.00 (12.67)
share that is metallic: 1.00
r²SCAN+rVV10 gap: 0.000 eV
net moment: 0.043 μB/atom, spread 0.036 (0.034)
density of states at the Fermi level: 0.231 per eV and atom, spread 0.010 (0.234)

Polymorph F3 at 1500 K: F3-2 60%, F3-1 40%. That is 1.9 effective orderings, and DFT moved 9.4% of the weight.
volume: 12.67 Å³/atom, spread 0.00 (12.67)
share that is metallic: 1.00
r²SCAN+rVV10 gap: 0.000 eV
net moment: 0.032 μB/atom, spread 0.035 (0.025)
density of states at the Fermi level: 0.234 per eV and atom, spread 0.009 (0.236)

Polymorph F3 at 1800 K: F3-2 70%, F3-1 30%. That is 1.7 effective orderings, and DFT moved 6.7% of the weight.
volume: 12.67 Å³/atom, spread 0.00 (12.67)
share that is metallic: 1.00
r²SCAN+rVV10 gap: 0.000 eV
net moment: 0.025 μB/atom, spread 0.033 (0.020)
density of states at the Fermi level: 0.236 per eV and atom, spread 0.009 (0.237)

Polymorph S10, which is taken as one ordered structure:
volume: 12.72 Å³/atom
share that is metallic: 1.00
r²SCAN+rVV10 gap: 0.000 eV
net moment: 0.095 μB/atom
density of states at the Fermi level: 0.248 per eV and atom

Polymorph S77, which is taken as one ordered structure:
volume: 12.66 Å³/atom
share that is metallic: 1.00
r²SCAN+rVV10 gap: 0.000 eV
net moment: 0.090 μB/atom
density of states at the Fermi level: 0.203 per eV and atom

Polymorph S23 at 100 K, from its state S23 alone, its lowest in free energy:
volume: 14.04 Å³/atom
r²SCAN+rVV10 gap: 0.206 eV
r²SCAN+rVV10 direct gap: 0.332 eV
mean inverse hole mass: 0.51 per electron mass
mean inverse electron mass: 0.73 per electron mass

Polymorph S23 at 200 K, from its state S23 alone, its lowest in free energy:
volume: 14.04 Å³/atom
r²SCAN+rVV10 gap: 0.206 eV
r²SCAN+rVV10 direct gap: 0.332 eV
mean inverse hole mass: 0.51 per electron mass
mean inverse electron mass: 0.73 per electron mass

Polymorph S23 at 300 K, from its state S23 alone, its lowest in free energy:
volume: 14.04 Å³/atom
r²SCAN+rVV10 gap: 0.206 eV
r²SCAN+rVV10 direct gap: 0.332 eV
mean inverse hole mass: 0.51 per electron mass
mean inverse electron mass: 0.73 per electron mass

Polymorph S23 at 450 K, from its state S23 alone, its lowest in free energy:
volume: 14.04 Å³/atom
r²SCAN+rVV10 gap: 0.206 eV
r²SCAN+rVV10 direct gap: 0.332 eV
mean inverse hole mass: 0.51 per electron mass
mean inverse electron mass: 0.73 per electron mass

Polymorph S23 at 600 K, from its state S23 alone, its lowest in free energy:
volume: 14.04 Å³/atom
r²SCAN+rVV10 gap: 0.206 eV
r²SCAN+rVV10 direct gap: 0.332 eV
mean inverse hole mass: 0.51 per electron mass
mean inverse electron mass: 0.73 per electron mass

Polymorph S23 at 750 K, from its state S23 alone, its lowest in free energy:
volume: 14.04 Å³/atom
r²SCAN+rVV10 gap: 0.206 eV
r²SCAN+rVV10 direct gap: 0.332 eV
mean inverse hole mass: 0.51 per electron mass
mean inverse electron mass: 0.73 per electron mass

Polymorph S23 at 900 K, from its state S23 alone, its lowest in free energy:
volume: 14.04 Å³/atom
r²SCAN+rVV10 gap: 0.206 eV
r²SCAN+rVV10 direct gap: 0.332 eV
mean inverse hole mass: 0.51 per electron mass
mean inverse electron mass: 0.73 per electron mass

Polymorph S23 at 1050 K, from its state S67 alone, its lowest in free energy:
volume: 14.01 Å³/atom
r²SCAN+rVV10 gap: 0.111 eV
r²SCAN+rVV10 direct gap: 0.173 eV
net moment: 0.099 μB/atom
mean inverse hole mass: 0.19 per electron mass
mean inverse electron mass: 0.39 per electron mass

Polymorph S23 at 1200 K, from its state S67 alone, its lowest in free energy:
volume: 14.01 Å³/atom
r²SCAN+rVV10 gap: 0.111 eV
r²SCAN+rVV10 direct gap: 0.173 eV
net moment: 0.099 μB/atom
mean inverse hole mass: 0.19 per electron mass
mean inverse electron mass: 0.39 per electron mass

Polymorph S23 at 1500 K, from its state S67 alone, its lowest in free energy:
volume: 14.01 Å³/atom
r²SCAN+rVV10 gap: 0.111 eV
r²SCAN+rVV10 direct gap: 0.173 eV
net moment: 0.099 μB/atom
mean inverse hole mass: 0.19 per electron mass
mean inverse electron mass: 0.39 per electron mass

Polymorph S23 at 1800 K, from its state S67 alone, its lowest in free energy:
volume: 14.01 Å³/atom
r²SCAN+rVV10 gap: 0.111 eV
r²SCAN+rVV10 direct gap: 0.173 eV
net moment: 0.099 μB/atom
mean inverse hole mass: 0.19 per electron mass
mean inverse electron mass: 0.39 per electron mass

Polymorph S58 at 100 K, from its state S58 alone, its lowest in free energy:
volume: 13.89 Å³/atom
r²SCAN+rVV10 gap: 0.149 eV
r²SCAN+rVV10 direct gap: 0.418 eV
net moment: 0.050 μB/atom
mean inverse hole mass: 0.52 per electron mass
mean inverse electron mass: 0.82 per electron mass

Polymorph S58 at 200 K, from its state S349 alone, its lowest in free energy:
volume: 13.91 Å³/atom
r²SCAN+rVV10 gap: 0.221 eV
r²SCAN+rVV10 direct gap: 0.322 eV
net moment: 0.050 μB/atom
mean inverse hole mass: 0.44 per electron mass
mean inverse electron mass: 1.33 per electron mass

Polymorph S58 at 300 K, from its state S349 alone, its lowest in free energy:
volume: 13.91 Å³/atom
r²SCAN+rVV10 gap: 0.221 eV
r²SCAN+rVV10 direct gap: 0.322 eV
net moment: 0.050 μB/atom
mean inverse hole mass: 0.44 per electron mass
mean inverse electron mass: 1.33 per electron mass

Polymorph S58 at 450 K, from its state S349 alone, its lowest in free energy:
volume: 13.91 Å³/atom
r²SCAN+rVV10 gap: 0.221 eV
r²SCAN+rVV10 direct gap: 0.322 eV
net moment: 0.050 μB/atom
mean inverse hole mass: 0.44 per electron mass
mean inverse electron mass: 1.33 per electron mass

Polymorph S58 at 600 K, from its state S349 alone, its lowest in free energy:
volume: 13.91 Å³/atom
r²SCAN+rVV10 gap: 0.221 eV
r²SCAN+rVV10 direct gap: 0.322 eV
net moment: 0.050 μB/atom
mean inverse hole mass: 0.44 per electron mass
mean inverse electron mass: 1.33 per electron mass

Polymorph S58 at 750 K, from its state S349 alone, its lowest in free energy:
volume: 13.91 Å³/atom
r²SCAN+rVV10 gap: 0.221 eV
r²SCAN+rVV10 direct gap: 0.322 eV
net moment: 0.050 μB/atom
mean inverse hole mass: 0.44 per electron mass
mean inverse electron mass: 1.33 per electron mass

Polymorph S58 at 900 K, from its state S349 alone, its lowest in free energy:
volume: 13.91 Å³/atom
r²SCAN+rVV10 gap: 0.221 eV
r²SCAN+rVV10 direct gap: 0.322 eV
net moment: 0.050 μB/atom
mean inverse hole mass: 0.44 per electron mass
mean inverse electron mass: 1.33 per electron mass

Polymorph S58 at 1050 K, from its state S349 alone, its lowest in free energy:
volume: 13.91 Å³/atom
r²SCAN+rVV10 gap: 0.221 eV
r²SCAN+rVV10 direct gap: 0.322 eV
net moment: 0.050 μB/atom
mean inverse hole mass: 0.44 per electron mass
mean inverse electron mass: 1.33 per electron mass

Polymorph S58 at 1200 K, from its state S349 alone, its lowest in free energy:
volume: 13.91 Å³/atom
r²SCAN+rVV10 gap: 0.221 eV
r²SCAN+rVV10 direct gap: 0.322 eV
net moment: 0.050 μB/atom
mean inverse hole mass: 0.44 per electron mass
mean inverse electron mass: 1.33 per electron mass

Polymorph S58 at 1500 K, from its state S349 alone, its lowest in free energy:
volume: 13.91 Å³/atom
r²SCAN+rVV10 gap: 0.221 eV
r²SCAN+rVV10 direct gap: 0.322 eV
net moment: 0.050 μB/atom
mean inverse hole mass: 0.44 per electron mass
mean inverse electron mass: 1.33 per electron mass

Polymorph S58 at 1800 K, from its state S349 alone, its lowest in free energy:
volume: 13.91 Å³/atom
r²SCAN+rVV10 gap: 0.221 eV
r²SCAN+rVV10 direct gap: 0.322 eV
net moment: 0.050 μB/atom
mean inverse hole mass: 0.44 per electron mass
mean inverse electron mass: 1.33 per electron mass

Polymorph S48 at 100 K, from its state S48 alone, its lowest in free energy:
volume: 13.95 Å³/atom
r²SCAN+rVV10 gap: 0.163 eV
r²SCAN+rVV10 direct gap: 0.337 eV
mean inverse hole mass: 0.39 per electron mass
mean inverse electron mass: 0.78 per electron mass

Polymorph S48 at 200 K, from its state S174 alone, its lowest in free energy:
volume: 13.86 Å³/atom
r²SCAN+rVV10 gap: 0.051 eV
r²SCAN+rVV10 direct gap: 0.080 eV
net moment: 0.050 μB/atom
mean inverse hole mass: -0.66 per electron mass (negative, so the band's curvature isn't resolved)
mean inverse electron mass: 0.92 per electron mass

Polymorph S48 at 300 K, from its state S174 alone, its lowest in free energy:
volume: 13.86 Å³/atom
r²SCAN+rVV10 gap: 0.051 eV
r²SCAN+rVV10 direct gap: 0.080 eV
net moment: 0.050 μB/atom
mean inverse hole mass: -0.66 per electron mass (negative, so the band's curvature isn't resolved)
mean inverse electron mass: 0.92 per electron mass

Polymorph S48 at 450 K, from its state S174 alone, its lowest in free energy:
volume: 13.86 Å³/atom
r²SCAN+rVV10 gap: 0.051 eV
r²SCAN+rVV10 direct gap: 0.080 eV
net moment: 0.050 μB/atom
mean inverse hole mass: -0.66 per electron mass (negative, so the band's curvature isn't resolved)
mean inverse electron mass: 0.92 per electron mass

Polymorph S48 at 600 K, from its state S174 alone, its lowest in free energy:
volume: 13.86 Å³/atom
r²SCAN+rVV10 gap: 0.051 eV
r²SCAN+rVV10 direct gap: 0.080 eV
net moment: 0.050 μB/atom
mean inverse hole mass: -0.66 per electron mass (negative, so the band's curvature isn't resolved)
mean inverse electron mass: 0.92 per electron mass

Polymorph S48 at 750 K, from its state S174 alone, its lowest in free energy:
volume: 13.86 Å³/atom
r²SCAN+rVV10 gap: 0.051 eV
r²SCAN+rVV10 direct gap: 0.080 eV
net moment: 0.050 μB/atom
mean inverse hole mass: -0.66 per electron mass (negative, so the band's curvature isn't resolved)
mean inverse electron mass: 0.92 per electron mass

Polymorph S48 at 900 K, from its state S174 alone, its lowest in free energy:
volume: 13.86 Å³/atom
r²SCAN+rVV10 gap: 0.051 eV
r²SCAN+rVV10 direct gap: 0.080 eV
net moment: 0.050 μB/atom
mean inverse hole mass: -0.66 per electron mass (negative, so the band's curvature isn't resolved)
mean inverse electron mass: 0.92 per electron mass

Polymorph S48 at 1050 K, from its state S174 alone, its lowest in free energy:
volume: 13.86 Å³/atom
r²SCAN+rVV10 gap: 0.051 eV
r²SCAN+rVV10 direct gap: 0.080 eV
net moment: 0.050 μB/atom
mean inverse hole mass: -0.66 per electron mass (negative, so the band's curvature isn't resolved)
mean inverse electron mass: 0.92 per electron mass

Polymorph S48 at 1200 K, from its state S174 alone, its lowest in free energy:
volume: 13.86 Å³/atom
r²SCAN+rVV10 gap: 0.051 eV
r²SCAN+rVV10 direct gap: 0.080 eV
net moment: 0.050 μB/atom
mean inverse hole mass: -0.66 per electron mass (negative, so the band's curvature isn't resolved)
mean inverse electron mass: 0.92 per electron mass

Polymorph S48 at 1500 K, from its state S174 alone, its lowest in free energy:
volume: 13.86 Å³/atom
r²SCAN+rVV10 gap: 0.051 eV
r²SCAN+rVV10 direct gap: 0.080 eV
net moment: 0.050 μB/atom
mean inverse hole mass: -0.66 per electron mass (negative, so the band's curvature isn't resolved)
mean inverse electron mass: 0.92 per electron mass

Polymorph S48 at 1800 K, from its state S174 alone, its lowest in free energy:
volume: 13.86 Å³/atom
r²SCAN+rVV10 gap: 0.051 eV
r²SCAN+rVV10 direct gap: 0.080 eV
net moment: 0.050 μB/atom
mean inverse hole mass: -0.66 per electron mass (negative, so the band's curvature isn't resolved)
mean inverse electron mass: 0.92 per electron mass

The average density of states at the Fermi level of polymorph F2 at 300 K, as each ordering's share times its value:
F2-1: 0.9933 × 0.273 = 0.2707
F2-2: 0.0067 × 0.267 = 0.0018
The sum is 0.2725 over shares of 1.0000, which gives 0.272 per eV and atom.

The average density of states at the Fermi level of polymorph F2 at 900 K, as each ordering's share times its value:
F2-1: 0.8408 × 0.273 = 0.2291
F2-2: 0.1592 × 0.267 = 0.0425
The sum is 0.2717 over shares of 1.0000, which gives 0.272 per eV and atom.

The average density of states at the Fermi level of polymorph F3 at 900 K, as each ordering's share times its value:
F3-1: 0.7596 × 0.222 = 0.1689
F3-2: 0.2404 × 0.242 = 0.0581
The sum is 0.2271 over shares of 1.0000, which gives 0.227 per eV and atom.

The mean density of states of polymorph F1 at 300 K, per eV and atom, every 0.2 eV from -8 eV, with each ordering's valence top or Fermi level at 0:
0.31 0.40 0.46 0.45 0.46 0.45 0.51 0.56 0.63 0.60 0.59 0.59 0.53 0.60 0.57 0.55 0.60 0.67 0.69 0.71 0.68 0.73 0.75 0.71 0.68 0.68 0.55 0.44 0.26 0.30 0.32 0.20 0.19 0.61 0.75 0.61 0.49 0.57 0.28 0.13 0.25 0.20 0.25 0.13 0.04 0.01 0.12 0.30 0.08 0.01 0.03 0.14 0.23 0.28 0.34 0.40 0.38 0.27 0.27 0.33 0.27 0.24 0.27 0.24 0.33 0.37 0.41 0.35 0.32 0.34 0.28 0.26 0.27 0.26 0.18 0.24 0.22 0.26 0.24 0.26 0.21 0.12 0.23 0.30 0.33 0.33 0.34 0.30

The mean density of states of polymorph F1 at 900 K, per eV and atom, every 0.2 eV from -8 eV, with each ordering's valence top or Fermi level at 0:
0.31 0.40 0.46 0.45 0.46 0.45 0.51 0.56 0.63 0.60 0.59 0.59 0.53 0.60 0.57 0.55 0.60 0.67 0.69 0.71 0.68 0.73 0.75 0.71 0.68 0.68 0.55 0.44 0.26 0.30 0.32 0.20 0.19 0.61 0.75 0.61 0.50 0.57 0.28 0.13 0.25 0.20 0.25 0.13 0.04 0.01 0.12 0.30 0.08 0.01 0.03 0.14 0.23 0.28 0.34 0.40 0.38 0.27 0.27 0.33 0.27 0.24 0.27 0.24 0.33 0.37 0.41 0.35 0.32 0.34 0.28 0.26 0.27 0.26 0.18 0.24 0.22 0.26 0.24 0.26 0.21 0.12 0.23 0.30 0.33

The mean density of states of polymorph F2 at 300 K, per eV and atom, every 0.2 eV from -8 eV, with each ordering's valence top or Fermi level at 0:
0.31 0.38 0.42 0.44 0.43 0.44 0.49 0.54 0.58 0.59 0.63 0.60 0.58 0.56 0.59 0.58 0.56 0.57 0.62 0.67 0.69 0.72 0.75 0.74 0.74 0.67 0.61 0.46 0.38 0.35 0.23 0.18 0.11 0.40 0.62 0.69 0.62 0.53 0.42 0.27 0.28 0.25 0.21 0.12 0.03 0.06 0.17 0.12 0.15 0.01 0.06 0.19 0.21 0.32 0.37 0.36 0.34 0.32 0.29 0.30 0.27 0.24 0.24 0.24 0.25 0.35 0.40 0.40 0.35 0.32 0.34 0.27 0.27 0.27 0.26 0.26 0.21 0.20 0.22 0.24 0.24 0.26 0.25 0.30 0.35 0.35 0.30

The mean density of states of polymorph F2 at 900 K, per eV and atom, every 0.2 eV from -8 eV, with each ordering's valence top or Fermi level at 0:
0.30 0.37 0.42 0.43 0.43 0.45 0.50 0.54 0.58 0.60 0.63 0.60 0.58 0.56 0.58 0.57 0.56 0.58 0.62 0.66 0.69 0.72 0.74 0.74 0.74 0.67 0.61 0.47 0.38 0.34 0.25 0.18 0.11 0.41 0.63 0.68 0.62 0.53 0.41 0.28 0.28 0.25 0.21 0.12 0.03 0.06 0.17 0.13 0.14 0.01 0.06 0.19 0.22 0.32 0.36 0.37 0.34 0.32 0.29 0.30 0.27 0.24 0.25 0.25 0.25 0.34 0.39 0.39 0.34 0.31 0.34 0.28 0.27 0.27 0.26 0.25 0.20 0.20 0.23 0.24 0.24 0.27 0.25 0.29 0.34 0.34 0.31

The mean density of states of polymorph F3 at 300 K, per eV and atom, every 0.2 eV from -8 eV, with each ordering's valence top or Fermi level at 0:
0.29 0.24 0.42 0.47 0.56 0.62 0.59 0.52 0.43 0.48 0.55 0.57 0.57 0.63 0.61 0.59 0.58 0.57 0.61 0.63 0.61 0.73 0.72 0.67 0.71 0.61 0.59 0.50 0.51 0.48 0.28 0.37 0.32 0.34 0.55 0.71 0.64 0.47 0.42 0.32 0.19 0.25 0.23 0.12 0.06 0.04 0.05 0.00 0.00 0.05 0.18 0.19 0.34 0.39 0.33 0.31 0.31 0.40 0.39 0.35 0.44 0.39 0.26 0.18 0.37 0.29 0.38 0.31 0.31 0.30 0.31 0.31 0.30 0.23 0.31 0.25 0.15 0.24 0.16 0.17 0.17 0.16 0.23 0.27 0.23 0.24 0.33

The mean density of states of polymorph F3 at 900 K, per eV and atom, every 0.2 eV from -8 eV, with each ordering's valence top or Fermi level at 0:
0.27 0.25 0.41 0.47 0.57 0.62 0.58 0.52 0.45 0.50 0.55 0.57 0.58 0.63 0.61 0.59 0.58 0.58 0.62 0.63 0.62 0.72 0.71 0.68 0.71 0.62 0.58 0.50 0.50 0.46 0.29 0.35 0.30 0.32 0.53 0.72 0.63 0.47 0.42 0.33 0.20 0.24 0.23 0.13 0.06 0.05 0.04 0.01 0.01 0.04 0.17 0.21 0.33 0.38 0.35 0.32 0.32 0.39 0.38 0.35 0.44 0.38 0.26 0.18 0.37 0.30 0.38 0.30 0.31 0.31 0.30 0.28 0.30 0.25 0.31 0.26 0.19 0.24 0.15 0.17 0.17 0.18 0.23 0.26 0.23 0.24 0.32

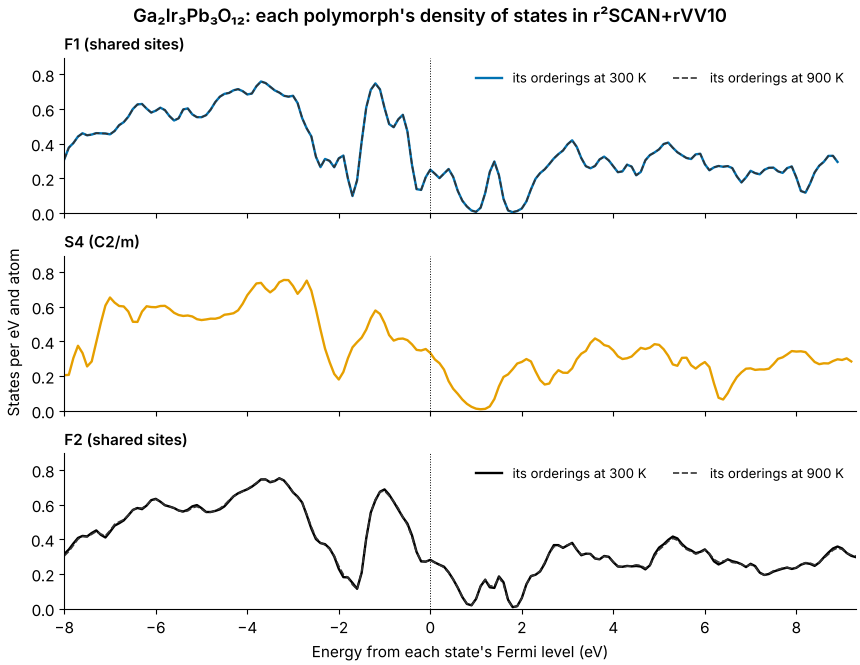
The density of states of F1, S4 and F2, the lowest 3 polymorphs in the potential at 300 K that have DFT. F1 and F2 are each averaged over its own static orderings, as weighted at 300 and 900 K. Each state's Fermi level is put at 0, and each is smeared by 0.1 eV.
